# Phonon polaritons: Ce3Sc5Al8O24, polymorph F1

The nominal charges in Ce3Sc5Al8O24 are Ce +3, Sc +3, Al +3 and O -2.

The state of this polymorph that was run is S1.

The modes are from r²SCAN+rVV10 with a Hubbard U of 3.66 eV on Ce, and the response to a field from HSE06, in our DFT code. The log of the vibrations tells of the spins and the U.

Light and a polar vibration of the same frequency mix into a phonon polariton. Its wave vector is k = 2πν√ε(ν), where ε(ν) is ε∞ plus each mode's S/(ν₀² − ν²). The strengths S follow from the Born charges and the modes, and are printed in the log of the infrared spectrum.

With ε∞ of 3.336, 3.426 and 3.448 along x, y and z, and without damping, these give the following. A dash marks a negative permittivity, at which no wave travels. Only the diagonal is used, which is approximate in a crystal of this low symmetry.

| cm⁻¹ | ε xx | ε yy | ε zz | k/2π along x, y, z's fields (cm⁻¹) |
| --- | --- | --- | --- | --- |
| 15.4 | 12.45 | 13.42 | 14.23 | 54 56 58 |
| 30.4 | 12.65 | 13.67 | 14.43 | 108 112 115 |
| 45.4 | 13.04 | 14.15 | 14.80 | 164 171 175 |
| 60.4 | 13.75 | 15.10 | 15.42 | 224 235 237 |
| 75.4 | 16.92 | 19.73 | 16.54 | 310 335 307 |
| 90.4 | 16.98 | 55.11 | 27.00 | 372 671 470 |
| 105.4 | 23.25 | 13.32 | 14.55 | 508 385 402 |
| 120.4 | -45.01 | 0.14 | -51.56 | – 45 – |
| 135.4 | 9.48 | 15.25 | 15.26 | 417 529 529 |
| 150.4 | 16.74 | 20.14 | 22.28 | 615 675 710 |
| 165.4 | 29.33 | -80.44 | 168.44 | 896 – 2147 |
| 180.4 | 4.23 | 5.43 | 16.30 | 371 420 728 |
| 195.4 | 5.03 | 10.92 | 3.90 | 438 646 386 |
| 210.4 | 7.94 | 3.44 | 13.95 | 593 390 786 |
| 225.4 | 18.34 | 8.44 | -24.15 | 965 655 – |
| 240.4 | -32.43 | 7.66 | -22.90 | – 665 – |
| 255.4 | -0.82 | -0.36 | 0.06 | – – 61 |
| 270.4 | -5.40 | 8.20 | 2.81 | – 774 453 |
| 285.4 | -9.46 | 5.99 | -18.67 | – 699 – |
| 300.4 | 21.05 | 8.27 | 14.76 | 1378 864 1154 |
| 315.4 | 6.15 | 10.49 | 12.31 | 782 1021 1107 |
| 330.4 | 13.65 | 19.02 | 14.29 | 1221 1441 1249 |
| 345.4 | 17.81 | 30.71 | 25.28 | 1458 1914 1737 |
| 360.4 | 49.70 | 226.77 | 153.60 | 2541 5427 4467 |
| 375.4 | 2.38 | 41.15 | 147.73 | 580 2408 4563 |
| 390.4 | 6.12 | -15.73 | -24.18 | 966 – – |
| 405.4 | 6.38 | -5.02 | -8.41 | 1024 – – |
| 420.4 | 28.64 | 16.57 | 8.37 | 2250 1711 1216 |
| 435.4 | -12.96 | -13.68 | -10.25 | – – – |
| 450.4 | -3.55 | -6.93 | -5.23 | – – – |
| 465.4 | 1.15 | -3.62 | -0.50 | 500 – – |
| 480.4 | 9.50 | -1.63 | 7.15 | 1481 – 1284 |
| 495.4 | 0.38 | -2.55 | -1.88 | 304 – – |
| 510.4 | -3.74 | -1.15 | -11.06 | – – – |
| 525.4 | 1.94 | -0.28 | -0.54 | 732 – – |
| 540.4 | 3.31 | 1.28 | 3.45 | 983 612 1004 |
| 555.4 | -3.74 | 2.47 | -4.87 | – 873 – |
| 570.4 | 1.44 | 1.18 | -3.88 | 684 621 – |
| 585.4 | -1.30 | 2.33 | -1.01 | – 893 – |
| 600.4 | 3.07 | 3.05 | 0.46 | 1051 1048 406 |
| 615.4 | 115.51 | 34.75 | 40.48 | 6614 3628 3915 |
| 630.4 | 3.83 | 3.98 | 1.76 | 1234 1257 837 |
| 645.4 | 4.76 | 4.82 | 1.95 | 1409 1416 902 |
| 660.4 | 6.24 | 5.86 | 2.69 | 1649 1599 1084 |
| 675.4 | 8.62 | 7.51 | 3.50 | 1982 1850 1263 |
| 690.4 | 17.72 | 12.00 | 4.73 | 2906 2392 1501 |
| 705.4 | 12.54 | 15.84 | 8.79 | 2497 2808 2092 |
| 720.4 | -16.46 | -30.93 | -9.96 | – – – |
| 735.4 | -12.21 | -5.06 | 4.99 | – – 1642 |
| 750.4 | -0.44 | 7.93 | 7.13 | – 2114 2004 |
| 765.4 | -8.24 | 3.27 | -19.16 | – 1384 – |
| 780.4 | -0.55 | 3.24 | 1.35 | – 1404 905 |
| 795.4 | 5.29 | 1.13 | -3.68 | 1829 846 – |
| 810.4 | 49.30 | 28.27 | 13.74 | 5690 4309 3004 |
| 825.4 | -3.15 | -4.16 | -1.42 | – – – |
| 840.4 | -1.55 | -1.73 | 0.47 | – – 573 |
| 855.4 | -0.61 | -0.74 | -0.41 | – – – |
| 870.4 | 1.33 | 1.33 | 1.33 | 1005 1006 1004 |
| 885.4 | -0.66 | -2.49 | -8.31 | – – – |
| 900.4 | 0.16 | -0.09 | -0.31 | 364 – – |
| 915.4 | 0.51 | 0.36 | 0.37 | 651 549 553 |
| 930.4 | 0.75 | 0.65 | 0.72 | 808 752 790 |
| 945.4 | 0.95 | 0.88 | 0.97 | 923 887 931 |
| 960.4 | 1.12 | 1.07 | 1.16 | 1016 992 1035 |
| 975.4 | 1.26 | 1.22 | 1.32 | 1096 1079 1120 |
| 990.4 | 1.39 | 1.36 | 1.45 | 1166 1155 1193 |
| 1005.4 | 1.50 | 1.48 | 1.57 | 1230 1223 1259 |
| 1020.4 | 1.60 | 1.59 | 1.67 | 1289 1285 1318 |
| 1035.4 | 1.68 | 1.68 | 1.76 | 1344 1342 1374 |
| 1050.4 | 1.76 | 1.77 | 1.84 | 1395 1396 1426 |
| 1065.4 | 1.84 | 1.84 | 1.92 | 1444 1447 1475 |
| 1080.4 | 1.90 | 1.92 | 1.98 | 1491 1495 1522 |
| 1095.4 | 1.97 | 1.98 | 2.05 | 1536 1542 1567 |
| 1110.4 | 2.02 | 2.04 | 2.10 | 1580 1587 1610 |
| 1125.4 | 2.08 | 2.10 | 2.16 | 1622 1630 1653 |

Where some of the whole tensor's principal values are negative and others positive the crystal is hyperbolic, and guides light on cones. These are the ranges over which the number of negative values stays the same, leaving out those narrower than 3 cm⁻¹:

| From (cm⁻¹) | To (cm⁻¹) | Signs |
| --- | --- | --- |
| 111 | 115 | one principal value negative |
| 125 | 128 | one principal value negative |
| 173 | 179 | one principal value negative |
| 182 | 193 | one principal value negative |
| 205 | 213 | one principal value negative |
| 227 | 232 | one principal value negative |
| 235 | 239 | one principal value negative |
| 240 | 243 | one principal value negative |
| 243 | 248 | one principal value negative |
| 249 | 253 | one principal value negative |
| 274 | 277 | one principal value negative |
| 278 | 285 | one principal value negative |
| 290 | 293 | one principal value negative |
| 301 | 306 | one principal value negative |
| 309 | 314 | one principal value negative |
| 314 | 317 | one principal value negative |
| 352 | 360 | one principal value negative |
| 361 | 366 | one principal value negative |
| 374 | 377 | one principal value negative |
| 377 | 382 | two negative |
| 383 | 386 | two negative |
| 386 | 398 | one principal value negative |
| 401 | 404 | one principal value negative |
| 405 | 410 | one principal value negative |
| 410 | 426 | one principal value negative |
| 426 | 431 | two negative |
| 432 | 436 | two negative |
| 440 | 474 | two negative |
| 475 | 485 | two negative |
| 486 | 491 | all three negative |
| 498 | 501 | two negative |
| 501 | 523 | two negative |
| 524 | 529 | two negative |
| 535 | 544 | one principal value negative |
| 550 | 564 | one principal value negative |
| 564 | 571 | two negative |
| 571 | 579 | one principal value negative |
| 579 | 584 | one principal value negative |
| 586 | 601 | one principal value negative |
| 616 | 623 | one principal value negative |
| 696 | 700 | one principal value negative |
| 710 | 717 | one principal value negative |
| 718 | 723 | one principal value negative |
| 723 | 730 | one principal value negative |
| 730 | 737 | two negative |
| 738 | 742 | one principal value negative |
| 746 | 750 | one principal value negative |
| 756 | 762 | one principal value negative |
| 766 | 773 | two negative |
| 774 | 777 | two negative |
| 777 | 784 | one principal value negative |
| 785 | 792 | one principal value negative |
| 792 | 797 | two negative |
| 799 | 803 | all three negative |
| 804 | 811 | two negative |
| 811 | 814 | all three negative |
| 816 | 822 | all three negative |
| 822 | 826 | all three negative |
| 828 | 837 | all three negative |
| 837 | 845 | two negative |
| 845 | 854 | all three negative |
| 854 | 861 | two negative |
| 862 | 874 | one principal value negative |
| 874 | 884 | two negative |
| 884 | 888 | all three negative |
| 888 | 900 | two negative |
| 900 | 909 | one principal value negative |

A flat face binds a surface polariton near where ε rises through −1, and a small sphere resonates where it rises through −2. Taking each axis as if it were isotropic, and leaving out crossings that lie within 1 cm⁻¹ of a mode with strength along that axis:

| Axis | ε = −1 (cm⁻¹) | ε = −2 (cm⁻¹) |
| --- | --- | --- |
| x | 113, 123, 180, 186, 206, 242, 252, 255, 271, 287, 292, 336, 353, 359, 373, 459, 495, 506, 512, 537, 559, 586, 617, 700, 711, 721, 726, 741, 750, 759, 779, 793, 803, 844, 850, 879 | 113, 119, 123, 180, 186, 206, 242, 251, 255, 271, 287, 291, 336, 353, 359, 372, 455, 493, 504, 511, 536, 557, 585, 617, 699, 711, 721, 726, 740, 750, 758, 775, 793, 803, 827, 837, 877 |
| y | 93, 119, 161, 169, 173, 184, 208, 251, 255, 270, 278, 296, 363, 373, 408, 483, 489, 566, 697, 722, 740, 746, 758, 771, 775, 795, 807, 844, 852, 878, 889 | 93, 119, 161, 168, 173, 183, 208, 251, 255, 270, 296, 363, 373, 403, 407, 478, 487, 496, 566, 697, 722, 739, 746, 757, 770, 775, 795, 806, 838, 846, 876, 886 |
| z | 122, 127, 176, 187, 238, 242, 246, 255, 270, 275, 296, 350, 363, 412, 464, 475, 496, 507, 558, 578, 585, 617, 711, 725, 777, 796, 808, 826, 833, 852, 894 | 122, 127, 175, 186, 238, 242, 245, 255, 270, 275, 296, 350, 363, 411, 461, 493, 495, 506, 517, 558, 575, 580, 711, 776, 796, 807, 824, 830, 849, 890 |

With a break of under 0.5 cm⁻¹ taken as none, the widest band in which ε is under −1 is 431.5–459.1 cm⁻¹ along x, 426.0–473.4 cm⁻¹ along y and 426.0–464.1 cm⁻¹ along z. Such a band can end within 1 cm⁻¹ of a mode, and so at a crossing that the table leaves out.

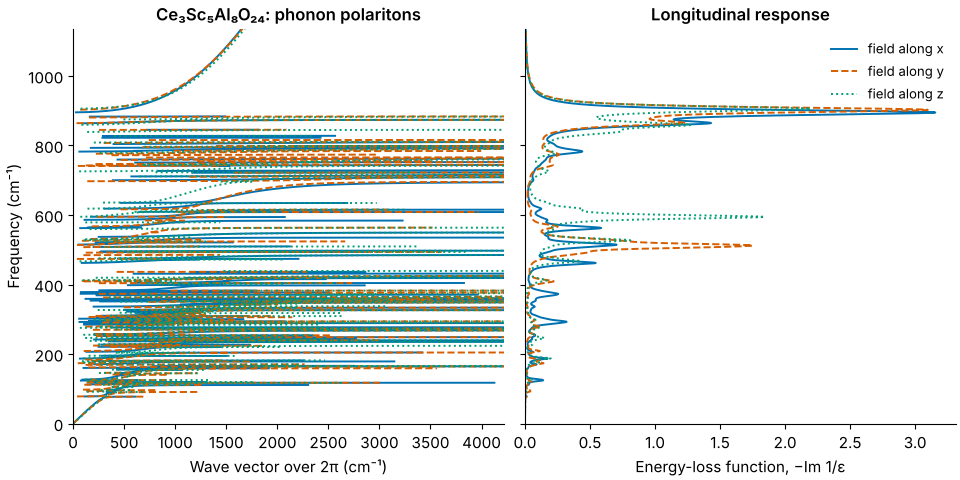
Left: the dispersion of light in polymorph F1 of Ce3Sc5Al8O24, without damping, for a field along each Cartesian axis. No wave travels where a curve is missing. Right: the energy-loss function with the assumed widths, which peaks at the longitudinal frequencies.

The widest ranges over which it is hyperbolic without a break, on a grid with steps of 0.19 cm⁻¹, are 361–426, 753–797 and 491–533 cm⁻¹.
